# Adsorption of small molecules: K2Na5Li19Cu4Ag2Cl32, polymorph F2

The nominal charges in K2Na5Li19Cu4Ag2Cl32 are K +1, Na +1, Li +1, Cu +1, Ag +1 and Cl -1.

## Set-up

The slabs are cut from F2-210, the ordering of polymorph F2 that stands for the most weight at 300 K, 75%. Its indices are those of the surface energies.

The adsorption energy is E = E_both − E_slab − E_molecule, which is negative where the molecule binds. It bears on how the crystal takes to air, and on its use as a sensor or a catalyst.

The face is (010), on its best cut. It is the upper side of the (010) slab, whose other side differs and isn't searched. It is in a slab of 64 atoms whose surface cell is 9.77 by 13.23 Å at 101.7°, with one molecule in it. The sites are searched in PET-MAD, an open machine-learned potential trained on r²SCAN, with the D3 dispersion correction added. In each try the molecule is turned at random, lowered at a random place until it touches, and relaxed together with 32 of the slab's atoms. Those over 4 Å under the top are held. Water is also started split, as OH and H. A molecule counts as split if its own bonds have changed. After each try the molecule is taken away and the face relaxed again. If that lies over 0.05 eV under the clean face, the molecule has also set off a change of the face, and E_slab is the changed face's energy. A try doesn't count if it gains over 6 eV, if it only swaps an H with the slab, or if the molecule or a piece of it ends over 4.5 Å from the slab.

## The search

PET-MAD returned −247.0103 eV for the clean slab, and the following for the molecules alone.

| Molecule | Energy (eV) | Bonds (Å) |
| --- | --- | --- |
| H₂O | −15.3019 | O–H 0.96, O–H 0.96 |
| CO₂ | −24.7570 | C–O 1.16, C–O 1.16 |
| CO | −16.0395 | O–C 1.13 |
| NH₃ | −20.7768 | N–H 1.01, N–H 1.01, N–H 1.01 |

### H₂O

The contacts are the shortest distance from each of the molecule's elements to the slab, and name the molecule's atom first. The height is its mean above the face's outermost atom.

| Started | Ended | Energy (eV) | E_slab (eV) | Adsorption energy (eV) | Its bonds (Å) | Closest contacts (Å) | Height (Å) | Face's largest move (Å) | Counts |
| --- | --- | --- | --- | --- | --- | --- | --- | --- | --- |
| whole | whole | −263.2123 | −247.0103 | −0.900 | O–H 0.96, O–H 0.97 | O–Li 1.90, H–Cl 2.17 | 1.35 | 0.26 | yes |
| whole | whole | −263.2094 | −247.0103 | −0.897 | O–H 0.96, O–H 0.97 | O–Li 1.90, H–Cl 2.18 | 1.43 | 0.23 | yes |
| whole | whole | −263.2091 | −247.0103 | −0.897 | O–H 0.96, O–H 0.98 | O–Li 1.89, H–Cl 2.14 | 1.36 | 0.25 | yes |
| whole | whole | −263.2043 | −247.0103 | −0.892 | O–H 0.96, O–H 0.97 | O–Li 1.90, H–Cl 2.21 | 1.20 | 0.32 | yes |
| whole | whole | −263.1305 | −247.0103 | −0.818 | O–H 0.96, O–H 0.98 | O–Li 1.88, H–Cl 2.19 | 0.51 | 1.63 | yes |
| split | whole | −263.0688 | −247.0103 | −0.757 | O–H 0.97, O–H 0.97 | O–Li 1.90, H–Cl 2.35 | 0.82 | 1.74 | yes |
| split | whole | −263.0586 | −247.0103 | −0.746 | O–H 0.96, O–H 0.98 | O–Li 1.98, H–Cl 2.18 | 0.70 | 0.45 | yes |
| whole | whole | −263.0574 | −247.0103 | −0.745 | O–H 0.96, O–H 0.97 | O–Li 1.99, H–Cl 2.25 | 0.76 | 0.36 | yes |
| whole | whole | −263.0555 | −247.0103 | −0.743 | O–H 0.96, O–H 0.98 | O–Li 1.97, H–Cl 2.15 | 0.72 | 0.42 | yes |
| whole | whole | −263.0436 | −247.0103 | −0.731 | O–H 0.96, O–H 0.97 | H–Cl 2.30, O–K 2.66 | 0.61 | 0.16 | yes |
| whole | whole | −263.0435 | −247.0103 | −0.731 | O–H 0.96, O–H 0.97 | H–Cl 2.34, O–K 2.66 | 0.65 | 0.18 | yes |
| whole | whole | −263.0303 | −247.0103 | −0.718 | O–H 0.96, O–H 0.98 | O–Li 1.95, H–Cl 2.20 | 0.76 | 0.53 | yes, though still falling |
| whole | whole | −263.0154 | −247.0103 | −0.703 | O–H 0.96, O–H 0.97 | O–Li 2.01, H–Li 2.42 | 0.72 | 0.36 | yes |
| whole | whole | −262.9365 | −247.0103 | −0.624 | O–H 0.96, O–H 0.97 | H–Cl 2.41, O–K 2.66 | 1.05 | 0.28 | yes |
| split | whole | −262.9085 | −247.0103 | −0.596 | O–H 0.96, O–H 0.97 | O–Li 2.01, H–Li 2.49 | 0.48 | 1.06 | yes |
| split | whole | −262.9052 | −247.0103 | −0.593 | O–H 0.96, O–H 0.97 | H–Cl 2.56, O–K 2.69 | 1.31 | 0.14 | yes |
| split | whole | −262.8987 | −247.0103 | −0.586 | O–H 0.96, O–H 0.97 | H–Cl 2.34, O–K 2.61 | 0.82 | 1.23 | yes |
| split | whole | −262.8497 | −247.0103 | −0.538 | O–H 0.96, O–H 0.97 | H–Cl 2.48, O–K 2.66 | 1.16 | 0.45 | yes |
| split | whole | −262.8474 | −247.0103 | −0.535 | O–H 0.96, O–H 0.97 | H–Cl 2.40, O–K 2.68 | 1.25 | 0.33 | yes |
| whole | whole | −262.8415 | −247.0103 | −0.529 | O–H 0.96, O–H 0.97 | H–Cl 2.52, O–K 2.66 | 1.43 | 0.36 | yes |
| whole | whole | −262.8241 | −247.0103 | −0.512 | O–H 0.96, O–H 0.97 | H–Cl 2.43, O–K 2.69 | 1.60 | 0.26 | yes |
| split | split | −261.4149 | −247.0103 | 0.897 | O–H 0.96 | H–Cl 1.38, O–Cu 1.80 | −0.69 | 2.48 | yes |
| split | split | −260.9528 | −247.0103 | 1.359 | O–H 0.95 | H–Cl 1.45, O–Li 1.74 | 0.54 | 2.82 | yes |
| split | split | −260.4101 | −247.0103 | 1.902 | O–H 0.96 | H–Cl 1.32, O–Li 1.82 | −0.15 | 1.29 | yes, though still falling |
| split | split | −259.6330 | −247.0103 | 2.679 | O–H 0.99 | H–Cu 1.48, O–K 2.46 | 0.96 | 0.54 | yes, though still falling |
| split | split | −258.5671 | −247.0103 | 3.745 | O–H 0.96 | H–Ag 1.61, O–Li 1.84 | 1.35 | 0.78 | yes, though still falling |
| split | split | −257.5733 | −247.0103 | 4.739 | O–H 1.06 | O–Cl 1.69, H–Li 1.85 | 0.30 | 1.31 | yes |
| split | split | −256.7191 | −247.0103 | 5.593 | O–H 0.97 | O–Li 1.78, H–Li 2.44 | 1.36 | 0.45 | yes, though still falling |

### CO₂

| Started | Ended | Energy (eV) | E_slab (eV) | Adsorption energy (eV) | Its bonds (Å) | Closest contacts (Å) | Height (Å) | Face's largest move (Å) | Counts |
| --- | --- | --- | --- | --- | --- | --- | --- | --- | --- |
| whole | whole | −272.3837 | −247.0103 | −0.616 | C–O 1.15, C–O 1.16 | O–Li 1.99, C–Li 3.10 | 2.11 | 0.21 | yes |
| whole | whole | −272.3624 | −247.0103 | −0.595 | C–O 1.16, C–O 1.16 | O–Li 2.12, C–Li 2.91 | 1.80 | 0.15 | yes |
| whole | whole | −272.3547 | −247.0103 | −0.587 | C–O 1.16, C–O 1.16 | O–Li 2.16, C–Li 2.94 | 1.78 | 0.24 | yes |
| whole | whole | −272.3513 | −247.0103 | −0.584 | C–O 1.15, C–O 1.16 | O–Li 2.06, C–Li 2.87 | 1.96 | 0.16 | yes |
| whole | whole | −272.3154 | −247.0103 | −0.548 | C–O 1.15, C–O 1.16 | O–Li 2.02, C–Li 2.98 | 1.82 | 0.18 | yes |
| whole | whole | −272.3071 | −247.0103 | −0.540 | C–O 1.15, C–O 1.16 | O–Li 2.01, C–Li 2.94 | 2.51 | 0.17 | yes |
| whole | whole | −272.3021 | −247.0103 | −0.535 | C–O 1.16, C–O 1.16 | O–K 2.85, C–Cl 3.27 | 1.59 | 0.09 | yes |
| whole | whole | −272.2500 | −247.0103 | −0.483 | C–O 1.15, C–O 1.16 | O–Li 2.20, C–Li 3.18 | 1.42 | 0.21 | yes |
| whole | whole | −272.2467 | −247.0103 | −0.479 | C–O 1.16, C–O 1.16 | O–Li 2.95, C–Ag 3.22 | 1.37 | 0.30 | yes |
| whole | whole | −272.2124 | −247.0103 | −0.445 | C–O 1.16, C–O 1.16 | O–K 2.73, C–K 3.70 | 2.19 | 0.30 | yes |
| whole | whole | −272.1910 | −247.0103 | −0.424 | C–O 1.16, C–O 1.16 | O–K 2.78, C–K 3.83 | 2.87 | 0.16 | yes |
| whole | whole | −272.1828 | −247.0103 | −0.416 | C–O 1.16, C–O 1.16 | O–Li 2.13, C–Li 3.07 | 2.58 | 0.27 | yes |
| whole | whole | −272.1633 | −247.0103 | −0.396 | C–O 1.16, C–O 1.16 | O–Li 2.15, C–Li 2.99 | 2.11 | 0.20 | yes |
| whole | whole | −272.1385 | −247.0103 | −0.371 | C–O 1.16, C–O 1.16 | O–Li 2.11, C–Li 3.16 | 2.55 | 0.20 | yes |

### CO

| Started | Ended | Energy (eV) | E_slab (eV) | Adsorption energy (eV) | Its bonds (Å) | Closest contacts (Å) | Height (Å) | Face's largest move (Å) | Counts |
| --- | --- | --- | --- | --- | --- | --- | --- | --- | --- |
| whole | whole | −263.5266 | −247.0103 | −0.477 | O–C 1.13 | C–Ag 2.09, O–Ag 3.18 | 0.94 | 0.39 | yes |
| whole | whole | −263.5265 | −247.0103 | −0.477 | O–C 1.13 | C–Ag 2.09, O–Ag 3.18 | 0.98 | 0.36 | yes |
| whole | whole | −263.4738 | −247.0103 | −0.424 | O–C 1.12 | C–Li 2.24, O–Li 3.34 | 1.45 | 0.22 | yes |
| whole | whole | −263.4653 | −247.0103 | −0.416 | O–C 1.12 | C–Li 2.22, O–Li 3.33 | 2.20 | 0.16 | yes |
| whole | whole | −263.3257 | −247.0103 | −0.276 | O–C 1.13 | O–Li 2.11, C–Li 3.17 | 1.86 | 0.24 | yes |
| whole | whole | −263.3196 | −247.0103 | −0.270 | O–C 1.12 | C–Li 2.28, O–Li 3.40 | 2.09 | 0.24 | yes |
| whole | whole | −263.3145 | −247.0103 | −0.265 | O–C 1.12 | C–Li 2.27, O–Li 3.40 | 2.18 | 0.19 | yes |
| whole | whole | −263.2643 | −247.0103 | −0.215 | O–C 1.12 | C–K 3.18, O–Cl 3.73 | 2.37 | 0.12 | yes |
| whole | whole | −263.2507 | −247.0103 | −0.201 | O–C 1.13 | O–K 3.03, C–Cl 3.42 | 1.75 | 0.10 | yes |
| whole | whole | −263.2449 | −247.0103 | −0.195 | O–C 1.12 | C–K 3.13, O–K 4.23 | 2.70 | 0.09 | yes |
| whole | whole | −263.2236 | −247.0103 | −0.174 | O–C 1.13 | O–K 3.10, C–Cl 3.38 | 2.36 | 0.09 | yes |
| whole | whole | −263.2215 | −247.0103 | −0.172 | O–C 1.13 | O–K 3.01, C–Cl 3.65 | 1.97 | 0.20 | yes |
| whole | whole | −263.1458 | −247.0103 | −0.096 | O–C 1.13 | C–Cl 3.42, O–Cl 3.61 | 3.18 | 0.14 | yes |
| whole | whole | −263.1387 | −247.0103 | −0.089 | O–C 1.13 | C–Cl 3.45, O–Cl 3.64 | 3.19 | 0.11 | yes |

### NH₃

| Started | Ended | Energy (eV) | E_slab (eV) | Adsorption energy (eV) | Its bonds (Å) | Closest contacts (Å) | Height (Å) | Face's largest move (Å) | Counts |
| --- | --- | --- | --- | --- | --- | --- | --- | --- | --- |
| whole | whole | −268.7278 | −247.0103 | −0.941 | N–H 1.01, N–H 1.01, N–H 1.02 | N–Li 2.02, H–Cl 2.47 | 1.31 | 0.27 | yes |
| whole | whole | −268.7052 | −247.0103 | −0.918 | N–H 1.01, N–H 1.01, N–H 1.01 | N–Li 2.02, H–Li 2.55 | 1.53 | 0.27 | yes |
| whole | whole | −268.7031 | −247.0103 | −0.916 | N–H 1.01, N–H 1.01, N–H 1.01 | N–Li 2.02, H–Li 2.56 | 1.55 | 0.23 | yes |
| whole | whole | −268.5293 | −247.0103 | −0.742 | N–H 1.01, N–H 1.01, N–H 1.01 | N–Li 2.01, H–Li 2.47 | 1.56 | 0.97 | yes |
| whole | whole | −268.4989 | −247.0103 | −0.712 | N–H 1.01, N–H 1.01, N–H 1.01 | N–Li 2.06, H–Li 2.55 | 1.07 | 0.37 | yes |
| whole | whole | −268.4848 | −247.0103 | −0.698 | N–H 1.01, N–H 1.01, N–H 1.01 | N–Li 2.06, H–Li 2.57 | 1.22 | 0.34 | yes |
| whole | whole | −268.3957 | −247.0103 | −0.609 | N–H 1.01, N–H 1.01, N–H 1.02 | H–Cu 2.78, N–K 2.81 | 1.38 | 0.11 | yes |
| whole | whole | −268.3349 | −247.0103 | −0.548 | N–H 1.01, N–H 1.01, N–H 1.02 | N–K 2.84, H–Cu 2.84 | 1.87 | 0.19 | yes |
| whole | whole | −268.3258 | −247.0103 | −0.539 | N–H 1.01, N–H 1.01, N–H 1.01 | H–Cl 2.72, N–K 2.82 | 1.89 | 0.21 | yes |
| whole | whole | −268.3063 | −247.0103 | −0.519 | N–H 1.01, N–H 1.01, N–H 1.01 | H–Cl 2.76, N–K 2.78 | 1.79 | 0.32 | yes |
| whole | whole | −267.9827 | −247.0103 | −0.196 | N–H 1.00, N–H 1.01, N–H 1.01 | H–Cl 2.82, N–K 3.17 | 1.90 | 0.20 | yes |
| whole | whole | −267.9748 | −247.0103 | −0.188 | N–H 1.00, N–H 1.00, N–H 1.00 | H–Li 2.35, N–Li 2.47 | 1.57 | 0.20 | yes |
| whole | whole | −267.8871 | −247.0103 | −0.100 | N–H 1.01, N–H 1.01, N–H 1.01 | H–Cl 2.62, N–Cl 3.57 | 2.64 | 0.19 | yes |
| whole | whole | −267.8510 | −247.0103 | −0.064 | N–H 1.01, N–H 1.01, N–H 1.01 | H–Cl 2.52, N–Cl 3.52 | 2.78 | 0.11 | yes |

For the most strongly bound try, NH₃, E = −268.7278 − (−247.0103) − (−20.7768) = −0.941 eV. The whole search took 8 minutes on a machine with 60 CPU cores.

## The check in DFT

These lowest tries are run as they are in r²SCAN+rVV10, with a dipole correction, a 600 eV cutoff and a 2×1×1 mesh. Forces remain, since DFT relaxes nothing here and the held atoms never moved. For the clean slab VASP printed:

```
       N       E                     dE             d eps       ncg     rms          rms(c)
DAV:   1    -0.484168791014E+03   -0.48417E+03   -0.12141E+01  1296   0.117E+01    0.704E+00
DAV:   2    -0.484054096059E+03    0.11469E+00   -0.27204E+00  1496   0.111E+01    0.451E+00
DAV:   3    -0.484057289415E+03   -0.31934E-02   -0.64596E-01  1688   0.395E+00    0.294E+00
DAV:   4    -0.484067858535E+03   -0.10569E-01   -0.10000E-01  1704   0.198E+00    0.872E-01
DAV:   5    -0.484066605356E+03    0.12532E-02   -0.50116E-02  1776   0.121E+00    0.487E-01
DAV:   6    -0.484066629393E+03   -0.24038E-04   -0.10888E-02  1856   0.455E-01    0.310E-01
DAV:   7    -0.484066523153E+03    0.10624E-03   -0.26914E-03  1656   0.246E-01    0.214E-01
DAV:   8    -0.484066535776E+03   -0.12623E-04   -0.98169E-04  1216   0.162E-01    0.773E-02
DAV:   9    -0.484066619159E+03   -0.83383E-04   -0.30332E-04   960   0.910E-02    0.347E-02
DAV:  10    -0.484066780726E+03   -0.16157E-03   -0.16842E-04   984   0.517E-02    0.294E-02
DAV:  11    -0.484066908409E+03   -0.12768E-03   -0.69849E-05   864   0.407E-02    0.146E-02
DAV:  12    -0.484067074457E+03   -0.16605E-03   -0.10619E-04   872   0.350E-02    0.868E-03
DAV:  13    -0.484067149819E+03   -0.75363E-04   -0.47151E-05   880   0.310E-02    0.852E-03
DAV:  14    -0.484067235544E+03   -0.85725E-04   -0.34075E-05   816   0.237E-02    0.532E-03
DAV:  15    -0.484067343554E+03   -0.10801E-03   -0.38103E-05   848   0.237E-02    0.419E-03
DAV:  16    -0.484067371359E+03   -0.27805E-04   -0.29155E-05   896   0.233E-02
   1 F= -.48406737E+03 E0= -.48406737E+03  d E =-.256342E-56

  FREE ENERGIE OF THE ION-ELECTRON SYSTEM (eV)
  ---------------------------------------------------
  free  energy   TOTEN  =      -484.06737136 eV

  energy  without entropy=     -484.06737136  energy(sigma->0) =     -484.06737136

 dipolmoment           0.000000      0.000000     -0.437082 electrons x Angstroem
```

With NH₃:

```
       N       E                     dE             d eps       ncg     rms          rms(c)
DAV:   1    -0.505272795377E+03   -0.50527E+03   -0.12291E+01  1336   0.115E+01    0.700E+00
DAV:   2    -0.505165493015E+03    0.10730E+00   -0.26719E+00  1520   0.105E+01    0.447E+00
DAV:   3    -0.505168667270E+03   -0.31743E-02   -0.61135E-01  1608   0.379E+00    0.285E+00
DAV:   4    -0.505181322482E+03   -0.12655E-01   -0.10566E-01  1720   0.165E+00    0.802E-01
DAV:   5    -0.505180966868E+03    0.35561E-03   -0.41184E-02  1832   0.105E+00    0.467E-01
DAV:   6    -0.505180831409E+03    0.13546E-03   -0.78052E-03  1912   0.409E-01    0.296E-01
DAV:   7    -0.505180781461E+03    0.49948E-04   -0.20870E-03  1728   0.187E-01    0.167E-01
DAV:   8    -0.505180842165E+03   -0.60705E-04   -0.74301E-04  1168   0.134E-01    0.541E-02
DAV:   9    -0.505180930356E+03   -0.88191E-04   -0.16502E-04   992   0.644E-02    0.292E-02
DAV:  10    -0.505181065946E+03   -0.13559E-03   -0.77414E-05   848   0.438E-02    0.192E-02
DAV:  11    -0.505181230475E+03   -0.16453E-03   -0.15637E-04   992   0.417E-02    0.101E-02
DAV:  12    -0.505181302242E+03   -0.71767E-04   -0.58983E-05   928   0.338E-02    0.798E-03
DAV:  13    -0.505181421096E+03   -0.11885E-03   -0.46296E-05   856   0.282E-02    0.492E-03
DAV:  14    -0.505181474764E+03   -0.53668E-04   -0.35037E-05   928   0.261E-02
   1 F= -.50518147E+03 E0= -.50518147E+03  d E =-.932308E-58

  FREE ENERGIE OF THE ION-ELECTRON SYSTEM (eV)
  ---------------------------------------------------
  free  energy   TOTEN  =      -505.18147476 eV

  energy  without entropy=     -505.18147476  energy(sigma->0) =     -505.18147476

 dipolmoment           0.000000      0.000000     -0.698870 electrons x Angstroem

 POSITION                                       TOTAL-FORCE (eV/Angst)
 -----------------------------------------------------------------------------------
      5.93878      5.05066     18.72554         0.007711     -0.025266      0.103921
      6.66502      6.03410     17.64748         0.056292      0.055515     -0.032973
      5.04026      5.84679     17.63637        -0.084758      0.049021     -0.014383
      0.00778      8.49970      8.48402        -0.014588      0.002677     -0.058281
      3.97428     11.35868      8.44740         0.000246      0.052885     -0.072939
      7.53645      1.58660      9.24726         0.002470      0.032383     -0.050466
      6.64704      8.18725      9.27357        -0.013987     -0.051367     -0.075312
      6.95878     12.06981     10.15473         0.011304      0.050618     -0.063714
      2.88676      9.01130     10.48149        -0.041528      0.006431     -0.181502
      3.55015     12.38640     11.56286        -0.115577      0.095494     -0.094132
     -0.57576      9.38152     11.62750         0.029282      0.053658     -0.020112
      0.06910     12.80958     12.74592        -0.022842      0.021528     -0.031165
      5.67747      9.60911     12.64143        -0.005573     -0.025013     -0.010316
      1.56725      6.57785     12.91668         0.005414     -0.039716     -0.027727
      6.45204     12.88689     13.82266        -0.009610      0.055826     -0.021904
      1.96693     10.21307     14.09163         0.009042     -0.027429     -0.033155
      7.85268      7.04712     14.27618        -0.004114     -0.042630     -0.047033
     -1.54689     10.49721     14.87842        -0.005835     -0.026856      0.002511
      4.17678      7.40401     14.92477         0.018989     -0.027719     -0.017316
      4.94632     10.50883     15.80035         0.008914      0.006769      0.002383
      1.08881      7.60475     15.89363        -0.007845     -0.036071      0.021885
      6.11020      3.95351     16.31735         0.035189      0.041210      0.012940
      5.91699      5.35478     17.76093         0.017236     -0.099517     -0.021436
      1.19323      2.02723      8.06094         0.021276     -0.012259     -0.031667
      0.70874     11.67364      9.20529         0.023543      0.023107     -0.037163
      2.13112      5.57193      9.30785        -0.001387     -0.052802     -0.040724
      4.10811      2.46923     10.25226        -0.008854      0.028113     -0.119980
      3.39757      3.54987     14.03355         0.010577      0.003229     -0.039693
      3.38942      3.68305      7.92627        -0.008380     -0.007207      0.069967
      8.16681      6.88653      8.01693        -0.003134      0.007624      0.083828
      8.93319      0.18013      8.01109        -0.023853     -0.050986      0.052891
      2.12762      9.78270      8.11984         0.027274     -0.030412      0.028731
      4.38832      7.24134      8.96847        -0.015413      0.091499     -0.010257
      5.53755      0.31501      9.21694        -0.003737     -0.035133     -0.012748
     -1.47870     10.11722      9.38578        -0.009534     -0.035791      0.008520
      6.54901      3.75461      9.73269         0.090804     -0.043929      0.166178
      0.20099      3.71028      9.86245         0.001522      0.014282      0.072544
      4.89861     10.52098     10.44611         0.008593     -0.010772     -0.003383
      2.00160      0.64997     10.30409        -0.004991     -0.020741     -0.014132
      0.77214      7.51930     10.56429         0.347868      0.191734      0.193507
      8.29158      0.88048     11.43314        -0.041480     -0.152663      0.152242
      3.37014      4.81896     11.65686         0.019515      0.170710      0.052901
      1.50233     10.89705     11.67070        -0.105257      0.021724      0.135737
      6.88087      7.63258     11.67617        -0.143249     -0.117277      0.053760
     -2.10793     11.18076     12.62592         0.011793     -0.010358      0.025681
      4.72381      1.43358     12.64810        -0.015297     -0.010856      0.007538
      3.51650      8.23753     12.75119        -0.014182      0.021362      0.031992
     -0.45714      5.25612     13.15183        -0.026723      0.040564      0.033560
      1.18793      1.75499     13.57639         0.024376      0.010386      0.077234
      4.16483     11.73929     13.90191        -0.035762      0.015709      0.065168
      0.04383      8.60066     13.93828         0.000531      0.024342      0.028882
      5.75369      5.43191     14.35647        -0.000270      0.019588      0.029092
      0.45183     11.91610     15.04387         0.009589     -0.022729      0.030166
      6.30225      8.80220     14.93458        -0.019209      0.036092      0.033224
      2.37037      5.79580     15.16821        -0.025533      0.053057      0.034246
      8.14257      2.76440     15.81963        -0.008680     -0.017425     -0.011935
      6.76107     12.02594     16.11112        -0.025262     -0.016388     -0.001248
      2.94470      9.17527     16.16460         0.003428      0.027814      0.016295
      4.32066      2.43754     16.40263         0.013246     -0.037703     -0.028094
     -0.93348      6.60921     16.63414         0.042575      0.019675      0.012927
      7.15548      3.25986     12.79597         0.001844      0.022330     -0.047393
      1.37450      1.45858     16.56667        -0.003108      0.011235      0.023586
      5.11127      5.20674      9.01053         0.004211     -0.019934      0.017379
      0.58257      2.24679     11.48725         0.038086      0.075792     -0.042259
      4.94551      6.41558     12.08405         0.079396     -0.141089     -0.119170
     -0.84129      4.78619     15.38046         0.022138     -0.060395     -0.016125
      8.44863      5.80627     10.48436        -0.183097     -0.200740     -0.229823
      5.29470      0.50170     15.10568         0.048374      0.055189     -0.001756
 -----------------------------------------------------------------------------------
    total drift:                               -0.000911     -0.148299      0.028860
```

For NH₃ alone:

```
  FREE ENERGIE OF THE ION-ELECTRON SYSTEM (eV)
  ---------------------------------------------------
  free  energy   TOTEN  =       -20.19720939 eV

  energy  without entropy=      -20.19720939  energy(sigma->0) =      -20.19720939
```

So E = −505.1815 − (−484.0674) − (−20.1972) = −0.917 eV, against PET-MAD's −0.941. The largest force on the molecule's atoms is 0.11 eV/Å.

With H₂O:

```
       N       E                     dE             d eps       ncg     rms          rms(c)
DAV:   1    -0.500117667942E+03   -0.50012E+03   -0.12325E+01  1360   0.115E+01    0.704E+00
DAV:   2    -0.500005989017E+03    0.11168E+00   -0.27599E+00  1504   0.107E+01    0.451E+00
DAV:   3    -0.500008767758E+03   -0.27787E-02   -0.62322E-01  1648   0.381E+00    0.288E+00
DAV:   4    -0.500022173286E+03   -0.13406E-01   -0.10465E-01  1760   0.167E+00    0.821E-01
DAV:   5    -0.500021346416E+03    0.82687E-03   -0.42985E-02  1808   0.110E+00    0.464E-01
DAV:   6    -0.500021183460E+03    0.16296E-03   -0.77836E-03  1824   0.418E-01    0.298E-01
DAV:   7    -0.500021148294E+03    0.35166E-04   -0.25135E-03  1712   0.175E-01    0.158E-01
DAV:   8    -0.500021184245E+03   -0.35950E-04   -0.39215E-04  1136   0.110E-01
   1 F= -.50002118E+03 E0= -.50002118E+03  d E =-.415714E-70

  FREE ENERGIE OF THE ION-ELECTRON SYSTEM (eV)
  ---------------------------------------------------
  free  energy   TOTEN  =      -500.02118424 eV

  energy  without entropy=     -500.02118424  energy(sigma->0) =     -500.02118424

 dipolmoment           0.000000      0.000000     -0.735566 electrons x Angstroem

 POSITION                                       TOTAL-FORCE (eV/Angst)
 -----------------------------------------------------------------------------------
      7.08031      5.84018     17.56937         0.056054      0.012481     -0.036664
      6.26081      5.10153     18.65426        -0.003598     -0.009824      0.033192
      0.00778      8.49970      8.48402        -0.014216     -0.000322     -0.055656
      3.97428     11.35868      8.44740         0.001782      0.049643     -0.070158
      7.53645      1.58660      9.24726         0.004539      0.025767     -0.051295
      6.64704      8.18725      9.27357        -0.012949     -0.049686     -0.079600
      6.95878     12.06981     10.15473         0.013341      0.045977     -0.059819
      2.88676      9.01130     10.48149        -0.032069     -0.002593     -0.159519
      3.55015     12.38640     11.56286        -0.108263      0.095625     -0.099117
     -0.57576      9.38152     11.62750         0.033318      0.060653     -0.020838
      0.08634     12.82526     12.73943        -0.036354      0.057025     -0.029961
      5.67388      9.62569     12.65330        -0.004043     -0.029390     -0.027334
      1.60207      6.58386     12.90885        -0.005819     -0.030529     -0.053962
      6.46230     12.90380     13.81712        -0.012921      0.088512     -0.029230
      1.96145     10.24269     14.09097         0.012558     -0.014396     -0.013451
      7.83327      7.07361     14.21481         0.002181     -0.018699     -0.042651
     -1.53083     10.52107     14.87527         0.006228      0.004604     -0.013652
      4.21063      7.39704     15.00595         0.014716     -0.019579     -0.023800
      4.96278     10.52610     15.80195         0.004227      0.026826     -0.001129
      1.12706      7.64901     15.88416        -0.025945     -0.035962     -0.002770
      6.14017      3.98256     16.31015         0.021639      0.007977     -0.020224
      6.31320      5.25528     17.70987        -0.062931     -0.000444      0.022432
      1.19323      2.02723      8.06094         0.021619     -0.015290     -0.028865
      0.70874     11.67364      9.20529         0.024482      0.019030     -0.038016
      2.13112      5.57193      9.30785        -0.000448     -0.055317     -0.040780
      4.10811      2.46923     10.25226        -0.009427      0.031605     -0.131450
      3.43014      3.57951     14.04807        -0.010234     -0.006804     -0.055053
      3.38942      3.68305      7.92627        -0.007194     -0.009081      0.078620
      8.16681      6.88653      8.01693        -0.002814      0.002883      0.087475
      8.93319      0.18013      8.01109        -0.022412     -0.051089      0.056287
      2.12762      9.78270      8.11984         0.028243     -0.031656      0.030209
      4.38832      7.24134      8.96847        -0.012733      0.087106     -0.009106
      5.53755      0.31501      9.21694        -0.002845     -0.037583     -0.013758
     -1.47870     10.11722      9.38578        -0.007954     -0.042832      0.005618
      6.54901      3.75461      9.73269         0.091021     -0.044237      0.162318
      0.20099      3.71028      9.86245        -0.000275      0.009369      0.061393
      4.89861     10.52098     10.44611         0.013005     -0.010327     -0.005549
      2.00160      0.64997     10.30409         0.007497     -0.021520     -0.022634
      0.77214      7.51930     10.56429         0.363444      0.208911      0.182005
      8.29158      0.88048     11.43314        -0.025524     -0.127538      0.153669
      3.37014      4.81896     11.65686         0.040273      0.175676      0.060881
      1.50233     10.89705     11.67070        -0.088401      0.039571      0.134197
      6.88087      7.63258     11.67617        -0.140868     -0.101338      0.065896
     -2.10016     11.19386     12.62146         0.009992     -0.007183      0.030335
      4.74034      1.45066     12.64097        -0.009723     -0.013475      0.032097
      3.52988      8.23682     12.76268        -0.008475      0.019691      0.041757
     -0.44554      5.30043     13.12633        -0.044825      0.006288      0.033482
      1.21132      1.78073     13.56769         0.027542     -0.003190      0.103027
      4.17580     11.75602     13.89762        -0.035523      0.014805      0.072248
      0.03886      8.62741     13.94146         0.004192      0.028549      0.046809
      5.77552      5.44885     14.36599        -0.008090     -0.010662      0.047709
      0.46896     11.95634     15.04057         0.005904     -0.021453      0.034207
      6.31252      8.82704     14.92928        -0.009827      0.025521      0.046637
      2.35110      5.81545     15.14412        -0.009487      0.023881      0.052181
      8.19016      2.80743     15.77919        -0.025639     -0.028537      0.017741
      6.77675     12.05352     16.10160        -0.027938     -0.015472      0.010628
      2.93933      9.22360     16.15013         0.018841      0.009159      0.036941
      4.36625      2.46866     16.41705         0.017062     -0.031813     -0.022979
     -0.90504      6.64049     16.63254         0.011905      0.011064      0.036375
      7.17776      3.28155     12.79076         0.004763      0.005692     -0.065849
      1.40936      1.47815     16.55424        -0.006316      0.003088      0.008233
      5.11127      5.20674      9.01053         0.002617     -0.025052      0.018741
      0.58257      2.24679     11.48725         0.036934      0.081943     -0.068219
      4.94551      6.41558     12.08405         0.054558     -0.127879     -0.123748
     -0.78632      4.83120     15.34738         0.029827     -0.069153     -0.025892
      8.44863      5.80627     10.48436        -0.185634     -0.198834     -0.259075
      5.32573      0.53880     15.09560         0.037408      0.039819     -0.001536
 -----------------------------------------------------------------------------------
    total drift:                               -0.070811      0.028051      0.060036
```

For H₂O alone:

```
  FREE ENERGIE OF THE ION-ELECTRON SYSTEM (eV)
  ---------------------------------------------------
  free  energy   TOTEN  =       -15.06444121 eV

  energy  without entropy=      -15.06444121  energy(sigma->0) =      -15.06444121
```

So E = −500.0212 − (−484.0674) − (−15.0644) = −0.889 eV, against PET-MAD's −0.900. The largest force on the molecule's atoms is 0.07 eV/Å.

With CO₂:

```
       N       E                     dE             d eps       ncg     rms          rms(c)
DAV:   1    -0.509787629393E+03   -0.50979E+03   -0.12416E+01  1344   0.117E+01    0.695E+00
DAV:   2    -0.509676800776E+03    0.11083E+00   -0.25379E+00  1568   0.102E+01    0.446E+00
DAV:   3    -0.509681128249E+03   -0.43275E-02   -0.60106E-01  1808   0.377E+00    0.288E+00
DAV:   4    -0.509693346594E+03   -0.12218E-01   -0.90208E-02  1760   0.160E+00    0.827E-01
DAV:   5    -0.509692082624E+03    0.12640E-02   -0.41646E-02  1824   0.109E+00    0.440E-01
DAV:   6    -0.509692138456E+03   -0.55832E-04   -0.93371E-03  1896   0.405E-01    0.285E-01
DAV:   7    -0.509692010587E+03    0.12787E-03   -0.22481E-03  1696   0.212E-01    0.188E-01
DAV:   8    -0.509692022956E+03   -0.12369E-04   -0.90520E-04  1320   0.137E-01    0.712E-02
DAV:   9    -0.509692079810E+03   -0.56854E-04   -0.22252E-04   960   0.872E-02
   1 F= -.50969208E+03 E0= -.50969208E+03  d E =-.452098E-60

  FREE ENERGIE OF THE ION-ELECTRON SYSTEM (eV)
  ---------------------------------------------------
  free  energy   TOTEN  =      -509.69207981 eV

  energy  without entropy=     -509.69207981  energy(sigma->0) =     -509.69207981

 dipolmoment           0.000000      0.000000     -0.564049 electrons x Angstroem

 POSITION                                       TOTAL-FORCE (eV/Angst)
 -----------------------------------------------------------------------------------
      0.00778      8.49970      8.48402        -0.015767      0.002093     -0.056745
      3.97428     11.35868      8.44740         0.000553      0.051953     -0.070536
      7.53645      1.58660      9.24726         0.003520      0.029599     -0.051306
      6.64704      8.18725      9.27357        -0.013630     -0.051011     -0.074386
      6.95878     12.06981     10.15473         0.013127      0.047483     -0.059898
      2.88676      9.01130     10.48149        -0.036370      0.002326     -0.169466
      3.55015     12.38640     11.56286        -0.107457      0.093992     -0.094566
     -0.57576      9.38152     11.62750         0.027043      0.053850     -0.013192
      0.09297     12.81543     12.73699        -0.032590      0.060086     -0.026445
      5.67101      9.62407     12.65572         0.006253     -0.031766     -0.024962
      1.57227      6.59106     12.91995         0.008889     -0.033562     -0.028759
      6.46461     12.89032     13.82088        -0.022326      0.051921     -0.014095
      1.96776     10.21404     14.10220         0.022403     -0.043470     -0.007632
      7.85501      7.06628     14.30095         0.010463     -0.026367     -0.037080
     -1.53604     10.50538     14.88084        -0.001739     -0.018903     -0.004394
      4.18156      7.40605     14.96929         0.031869     -0.039745     -0.010688
      4.95955     10.50829     15.82271         0.011634      0.013390     -0.005455
      1.08920      7.60329     15.91198        -0.027115     -0.048743     -0.004265
      6.21177      3.95290     16.27341         0.034794      0.012727     -0.035479
      6.56762      5.79721     18.73519         0.039648     -0.005752     -0.177237
      6.22672      4.97979     17.97984        -0.070633     -0.132040     -0.072851
      6.87121      6.59443     19.50826         0.061764      0.176583      0.219341
      1.19323      2.02723      8.06094         0.020009     -0.012612     -0.028631
      0.70874     11.67364      9.20529         0.022278      0.021617     -0.038664
      2.13112      5.57193      9.30785        -0.003504     -0.051945     -0.041353
      4.10811      2.46923     10.25226        -0.009396      0.028931     -0.127237
      3.43662      3.57424     14.04415        -0.021891     -0.011343     -0.058564
      3.38942      3.68305      7.92627        -0.008045     -0.007142      0.078953
      8.16681      6.88653      8.01693        -0.003289      0.005163      0.084625
      8.93319      0.18013      8.01109        -0.023677     -0.049088      0.055842
      2.12762      9.78270      8.11984         0.027323     -0.030022      0.030094
      4.38832      7.24134      8.96847        -0.018571      0.090727     -0.005534
      5.53755      0.31501      9.21694        -0.003729     -0.035664     -0.015244
     -1.47870     10.11722      9.38578        -0.008609     -0.039373      0.006095
      6.54901      3.75461      9.73269         0.090029     -0.046571      0.166502
      0.20099      3.71028      9.86245         0.001115      0.009914      0.065686
      4.89861     10.52098     10.44611         0.009815     -0.012692     -0.002965
      2.00160      0.64997     10.30409         0.005487     -0.019497     -0.017780
      0.77214      7.51930     10.56429         0.357258      0.208570      0.188668
      8.29158      0.88048     11.43314        -0.022374     -0.131341      0.167020
      3.37014      4.81896     11.65686         0.085216      0.190035      0.089706
      1.50233     10.89705     11.67070        -0.092583      0.027319      0.148774
      6.88087      7.63258     11.67617        -0.187333     -0.134821      0.082805
     -2.09677     11.18713     12.62451         0.018880     -0.000844      0.027811
      4.74536      1.44117     12.64076        -0.015163     -0.015448      0.029919
      3.51986      8.23302     12.76210        -0.002728      0.017584      0.032840
     -0.45490      5.28554     13.13437        -0.041292      0.016218      0.022732
      1.21489      1.77427     13.57207         0.020513     -0.004853      0.068279
      4.18473     11.72527     13.89574        -0.061534      0.030305      0.077450
      0.04322      8.61327     13.95069         0.011875      0.040120      0.032886
      5.77804      5.44482     14.41745        -0.018371     -0.016279      0.046211
      0.47726     11.93944     15.05086         0.011351     -0.024166      0.018745
      6.31192      8.82169     14.93074        -0.030684      0.027907      0.038786
      2.34993      5.79414     15.14983        -0.015518      0.051100      0.040471
      8.20623      2.77840     15.79462        -0.016584     -0.059579      0.003977
      6.77397     12.04388     16.10245        -0.025141     -0.015725      0.010544
      2.95025      9.17889     16.17383        -0.008406      0.038395      0.005263
      4.41176      2.47201     16.38796         0.010259     -0.036909     -0.013929
     -0.94740      6.60629     16.63209         0.005120      0.010286      0.044907
      7.17176      3.27682     12.79279        -0.000700      0.024129     -0.059857
      1.47168      1.41536     16.54895        -0.005233      0.019559      0.030680
      5.11127      5.20674      9.01053         0.001537     -0.022633      0.018949
      0.58257      2.24679     11.48725         0.042560      0.071146     -0.038323
      4.94551      6.41558     12.08405         0.063762     -0.115086     -0.163073
     -0.78678      4.80441     15.36242         0.038791     -0.044339     -0.026871
      8.44863      5.80627     10.48436        -0.186249     -0.196082     -0.241845
      5.33924      0.51123     15.09418         0.043096      0.040383     -0.015251
 -----------------------------------------------------------------------------------
    total drift:                               -0.000296     -0.119521      0.034646
```

For CO₂ alone:

```
  FREE ENERGIE OF THE ION-ELECTRON SYSTEM (eV)
  ---------------------------------------------------
  free  energy   TOTEN  =       -25.19075556 eV

  energy  without entropy=      -25.19075556  energy(sigma->0) =      -25.19075556
```

So E = −509.6921 − (−484.0674) − (−25.1908) = −0.434 eV, against PET-MAD's −0.616. The largest force on the molecule's atoms is 0.29 eV/Å.

## Result

| Molecule | PET-MAD (eV) | DFT at that geometry, where checked (eV) | Closest contacts (Å) |
| --- | --- | --- | --- |
| NH₃ | −0.94 | −0.92 | N–Li 2.02, H–Cl 2.47 |
| H₂O | −0.90 | −0.89 | O–Li 1.90, H–Cl 2.17 |
| CO₂ | −0.62 | −0.43 | O–Li 1.99, C–Li 3.10 |
| CO | −0.48 |  | C–Ag 2.09, O–Ag 3.18 |
| H₂O, split | 0.90 |  | H–Cl 1.38, O–Cu 1.80 |

DFT differs from PET-MAD by +0.02, +0.01 and +0.18 eV. The largest in size, 0.18 eV, is taken as PET-MAD's error bar for the molecules that were checked.

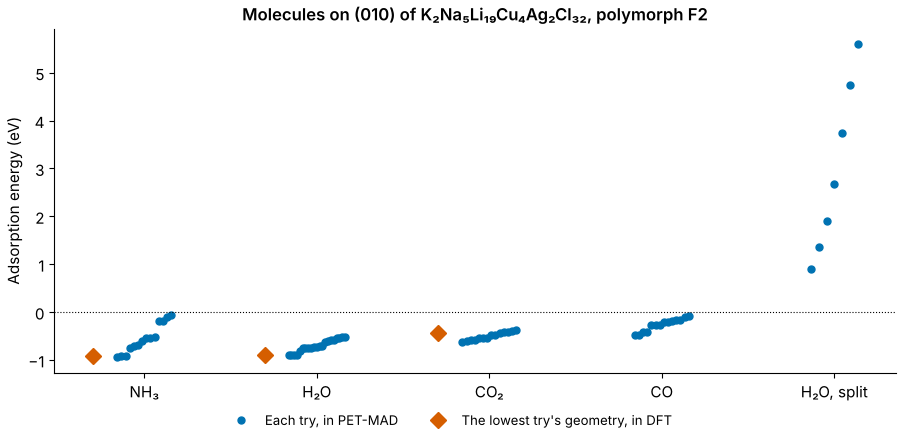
The adsorption energy at the end of each try that counts. Below zero the molecule is bound.

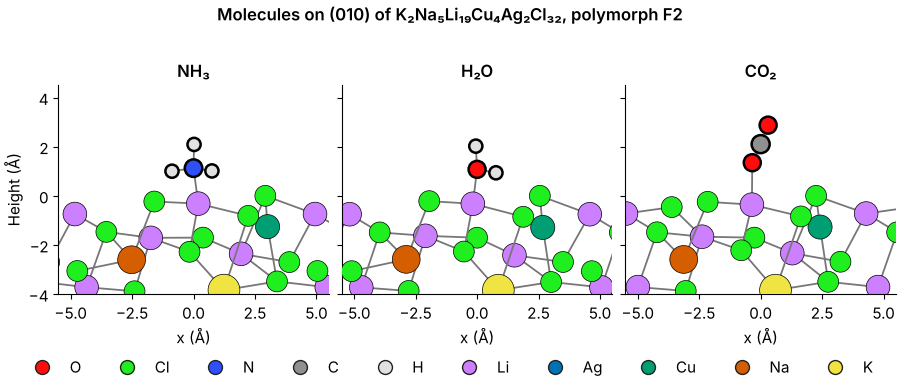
The geometries of the most strongly bound molecules in PET-MAD, seen along y, with a slice of the slab 7.2 Å deep. The molecule's atoms have heavy outlines and are drawn in front, and heights are from the face's outermost atom, which can lie outside the slice.

## Limits

These are static energies at 0 K for one molecule in each cell, with no zero-point energy or entropy. No barrier to splitting was calculated, and a search from random starts can miss the lowest site. Molecules with a spin, such as O₂, were left out, as PET-MAD has none. CO₂ was only started straight, and its lowest try stayed nearly so. Bent and bonded to the face, it might bind far more strongly. Under H₂O, split, an atom of the face moves 2.5 Å.
